# The vibrations of RbCu2BO3

The nominal charges in RbCu2BO3 are Rb +1, Cu +1, B +3 and O -2. These are the harmonic vibrations of its low states, in a learned interatomic potential.

## S1, at 0.0 meV/atom

Harmonic phonons, in a supercell of 84 atoms: the mean frequency is 12.25 THz and the highest 41.61 THz.
At the few wave vectors tested for instability, no mode lies below 0.3i THz.
The zero-point energy is 76.0 meV/atom. The vibrational free energy is 31.3 meV/atom at 300 K and -215.4 at 900 K, with entropies of 3.18 and 5.97 k per atom.

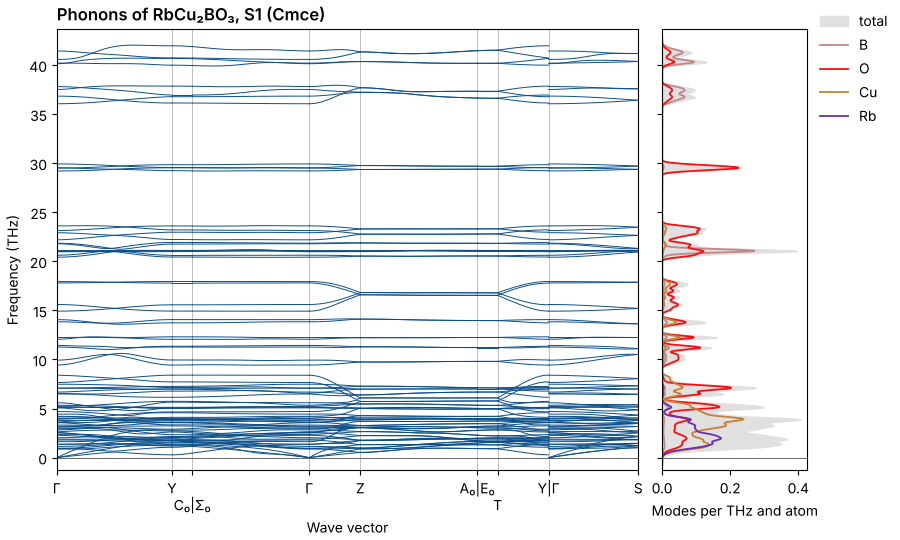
The phonon dispersion of S1, the lowest state, and its density of states by element, from finite displacements in a supercell of 896 atoms in the learned potential, with no splitting of longitudinal and transverse optical modes at Γ. No branch is imaginary. The top tenth of the frequency range, which ends near 42.0 THz, is 71% B and 29% O by kinetic energy, and the lowest 15% of the modes are 42% Rb, 38% Cu and 18% O.

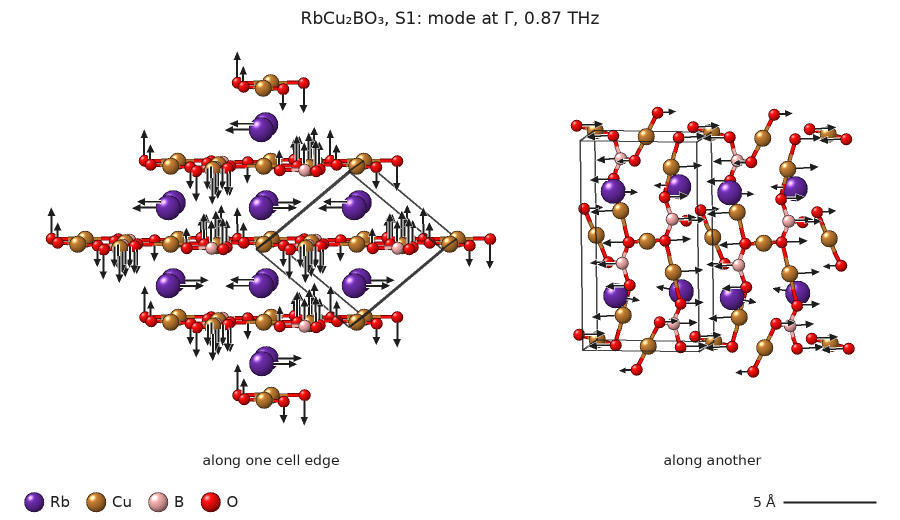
The lowest optical mode at Γ, in S1: 0.87 THz (29 cm⁻¹). By kinetic energy it is 41% Rb, 37% Cu and 18% O. The arrows give the atoms' displacements, much enlarged and seen along two edges of the cell. Those under 15% of the largest are left out.

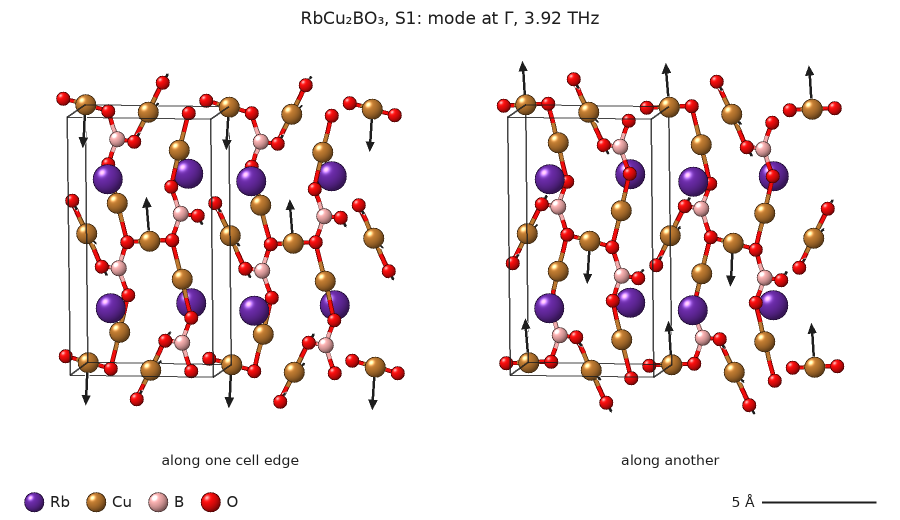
The mode at Γ in which Cu carries most of the motion, in S1: 3.92 THz (131 cm⁻¹). By kinetic energy it is 97% Cu. The arrows give the atoms' displacements, much enlarged and seen along two edges of the cell. Those under 15% of the largest are left out.

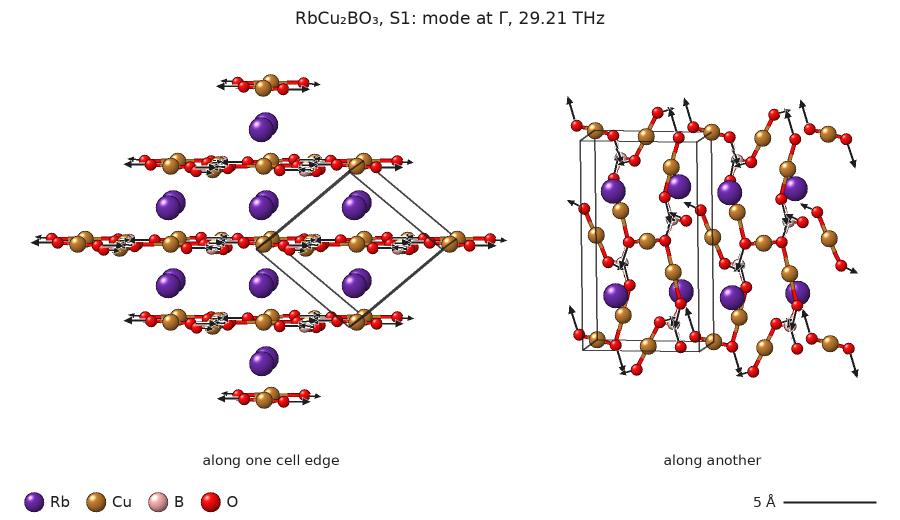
The mode at Γ in which O carries most of the motion, in S1: 29.21 THz (974 cm⁻¹). By kinetic energy it is 98% O. The arrows give the atoms' displacements, much enlarged and seen along two edges of the cell. Those under 15% of the largest are left out.

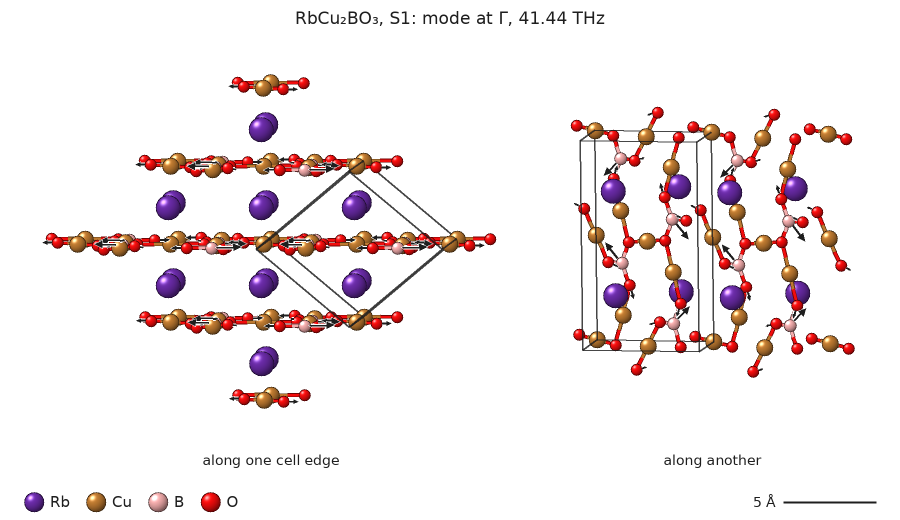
The highest mode at Γ, in S1: 41.44 THz (1382 cm⁻¹). By kinetic energy it is 71% B and 29% O. The arrows give the atoms' displacements, much enlarged and seen along two edges of the cell. Those under 15% of the largest are left out.

## S2, at +0.1 meV/atom

Harmonic phonons, in a supercell of 84 atoms: the mean frequency is 12.25 THz and the highest 42.43 THz.
This small supercell only interpolates most wave vectors, so imaginary modes in it are weak evidence of instability. They came out at q = (0.5, 0, 0), 1.71i THz; q = (0.5, 0.5, 0), 1.48i THz.
On the mesh, 0.2% of the modes came out below 0.3i THz. Imaginary modes count as real in what follows.
The zero-point energy is 76.0 meV/atom. The vibrational free energy is 31.1 meV/atom at 300 K and -216.0 at 900 K, with entropies of 3.19 and 5.98 k per atom.

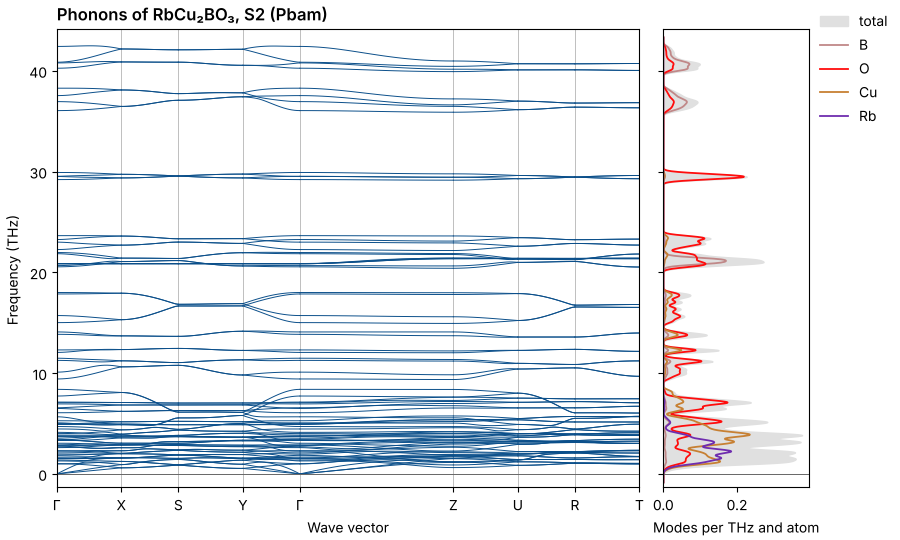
The phonon dispersion of S2, at +0.1 meV/atom, and its density of states by element, from finite displacements in a supercell of 448 atoms in the learned potential, with no splitting of longitudinal and transverse optical modes at Γ. No branch is imaginary. The search's smaller supercell had given 1.71i THz at q = (0.5, 0, 0), which this one doesn't bear out. The top tenth of the frequency range, which ends near 42.5 THz, is 72% B and 28% O by kinetic energy, and the lowest 15% of the modes are 40% Cu, 40% Rb and 18% O.

## S3, at +1.1 meV/atom

Harmonic phonons, in a supercell of 56 atoms: the mean frequency is 12.24 THz and the highest 41.95 THz.
At the few wave vectors tested for instability, no mode lies below 0.3i THz.
The zero-point energy is 76.0 meV/atom. The vibrational free energy is 31.1 meV/atom at 300 K and -215.9 at 900 K, with entropies of 3.19 and 5.98 k per atom.

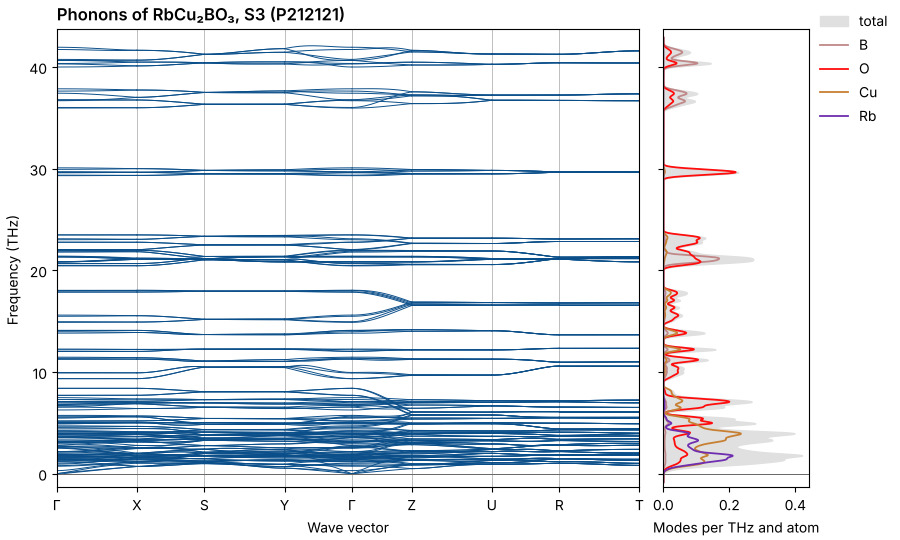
The phonon dispersion of S3, at +1.1 meV/atom, and its density of states by element, from finite displacements in a supercell of 448 atoms in the learned potential, with no splitting of longitudinal and transverse optical modes at Γ. No branch is imaginary by more than 0.1i THz. The top tenth of the frequency range, which ends near 42.1 THz, is 71% B and 29% O by kinetic energy, and the lowest 15% of the modes are 46% Rb, 36% Cu and 16% O.
